# Field gradients at the nuclei: Rb3Cu2SeBr3, polymorph S1

The nominal charges in Rb3Cu2SeBr3 are Rb +1, Cu +1, Se -2 and Br -1.

A nucleus with a spin above 1/2 isn't spherical, so its energy depends on its direction in the gradient of the electric field at its site. That gradient is a traceless tensor, zero at a cubic site, and comes mostly from the atom's own p and d electrons close to the nucleus. It is therefore a sensitive mark of how a site is bonded. Its principal values are ordered so that |Vxx| ≤ |Vyy| ≤ |Vzz|, and it is described by Vzz and the asymmetry η = |Vxx − Vyy|/|Vzz|. The sign of Vzz means little where η is near 1.

VASP finds the tensor from the all-electron density that the PAW method rebuilds inside each atom. The structures are held as they were relaxed in r²SCAN+rVV10, and the dispersion term, which hardly touches the density, is left out here. Each run is made in r²SCAN and again in LAK, a meta-GGA of another design, and the difference is the error bar. Each functional has its own zero of total energy, so the two energies can't be compared. The bar shows how far a value hangs on the functional, and leaves out the error of the structure, vibrations and spin–orbit coupling. Like atoms' values are averaged. A gradient under 0.005×10²¹ V/m² is within the numerical noise, and gets no η or coupling.

The coupling C_Q = eQVzz/h sets the levels of H = h C_Q [3Iz² − I(I + 1) + η(Ix² − Iy²)]/(4I(2I − 1)), whose transitions in no magnetic field are the lines of quadrupole resonance. Nuclear constants, which are inputs: ⁶³Cu, spin 3/2, Q = -220 mb; ⁷⁹Br, spin 3/2, Q = 308.7 mb; ⁸⁷Rb, spin 3/2, Q = 133.5 mb. The usual NMR nuclei of Se have no quadrupole moment, so their gradients split no NMR line.

Polymorph S1 has the space group P1 and 36 atoms in its cell. Taken as metals: Cu3Se2, Cu. Within 0.1 Å S1 has the symmetry P21, so small splittings between sites which that makes alike may be left over from the relaxation.

For reference, RbBr, Cu3Se2 and Cu are relaxed in the same way and put through the same calculation. They made up the lowest mixture of competing phases at 0 K in the learned potential of the structure search. DFT may favour another mixture, so a sample that split could hold other phases, with other spectra.

## Rb3Cu2SeBr3, polymorph S1

Within 0.02 Å its space group is P1, and its cell of 36 atoms has these vectors in Å, which fix x, y and z: a₁ = (4.7746, 0.0000, 0.0000); a₂ = (-0.0002, 6.8455, 0.0000); a₃ = (-0.8941, -0.0007, 36.3088). Each atom's number in VASP's tables for this cell (a supercell has its own), its site and its fractional coordinates are:

```
  1 Cu1   0.51408 0.50427 0.86201
  2 Cu2   0.54004 0.01740 0.96107
  3 Cu3   0.48359 0.34351 0.92420
  4 Cu4   0.05202 0.00430 0.99268
  5 Cu5   0.02657 0.51722 0.89376
  6 Cu6   0.57306 0.71656 0.91676
  7 Cu7   0.08285 0.84382 0.93048
  8 Cu8   0.99291 0.21628 0.93787
  9 Se1   0.78908 0.22612 0.87958
 10 Se2   0.77711 0.72610 0.97505
 11 Se3   0.24499 0.79752 0.87041
 12 Se4   0.32067 0.29762 0.98426
 13 Br1   0.00160 0.98230 0.19220
 14 Br2   0.01738 0.98340 0.32674
 15 Br3   0.56395 0.47991 0.79478
 16 Br4   0.55992 0.48227 0.66266
 17 Br5   0.04080 0.98358 0.46156
 18 Br6   0.99928 0.97994 0.05991
 19 Br7   0.49097 0.48298 0.25827
 20 Br8   0.52007 0.48356 0.39340
 21 Br9   0.11324 0.98131 0.73226
 22 Br10  0.07027 0.98296 0.59666
 23 Br11  0.54336 0.48339 0.52820
 24 Br12  0.44896 0.48123 0.12256
 25 Rb1   0.55428 0.98344 0.52905
 26 Rb2   0.50783 0.98304 0.25941
 27 Rb3   0.06440 0.48133 0.72973
 28 Rb4   0.52821 0.98362 0.39411
 29 Rb5   0.49799 0.98126 0.12506
 30 Rb6   0.91733 0.47524 0.05449
 31 Rb7   0.05325 0.48301 0.59551
 32 Rb8   0.00672 0.48345 0.32590
 33 Rb9   0.58835 0.98232 0.66432
 34 Rb10  0.03256 0.48363 0.46085
 35 Rb11  0.64525 0.97550 0.80023
 36 Rb12  0.97332 0.48234 0.19056
```

| Site | Atoms in the cell | Neighbours (within 1.2 times either atom's nearest, as they are or scaled by covalent radii, with no atom but hydrogen between; a cation among anions lists only those) |
| --- | --- | --- |
| Cu1 | 1 | 2 Se at 2.39–2.41 Å; 1 Br at 2.46 Å |
| Cu2 | 1 | 2 Se at 2.34–2.35 Å |
| Cu3 | 1 | 2 Se at 2.35–2.35 Å |
| Cu4 | 1 | 2 Se at 2.39–2.41 Å; 1 Br at 2.47 Å |
| Cu5 | 1 | 2 Se at 2.34–2.35 Å |
| Cu6 | 1 | 2 Se at 2.31–2.34 Å |
| Cu7 | 1 | 2 Se at 2.35–2.35 Å |
| Cu8 | 1 | 2 Se at 2.31–2.34 Å |
| Se1 | 1 | 4 Cu at 2.31–2.39 Å; 1 Rb at 3.41 Å |
| Se2 | 1 | 4 Cu at 2.31–2.39 Å; 1 Rb at 3.41 Å |
| Se3 | 1 | 4 Cu at 2.34–2.41 Å; 1 Rb at 3.45 Å; 1 Rb at 3.98 Å |
| Se4 | 1 | 4 Cu at 2.34–2.41 Å; 1 Rb at 3.45 Å; 1 Rb at 3.97 Å |
| Br1 | 1 | 6 Rb at 3.38–3.44 Å |
| Br2 | 1 | 6 Rb at 3.41–3.43 Å |
| Br3 | 1 | 1 Cu at 2.46 Å; 4 Rb at 3.32–3.48 Å |
| Br4 | 1 | 6 Rb at 3.38–3.44 Å |
| Br5 | 1 | 6 Rb at 3.42–3.42 Å |
| Br6 | 1 | 1 Cu at 2.47 Å; 4 Rb at 3.32–3.48 Å |
| Br7 | 1 | 6 Rb at 3.41–3.44 Å |
| Br8 | 1 | 6 Rb at 3.42 Å |
| Br9 | 1 | 6 Rb at 3.37–3.50 Å |
| Br10 | 1 | 6 Rb at 3.41–3.44 Å |
| Br11 | 1 | 6 Rb at 3.41–3.43 Å |
| Br12 | 1 | 6 Rb at 3.37–3.50 Å |
| Rb1 | 1 | 6 Br at 3.41–3.44 Å |
| Rb2 | 1 | 6 Br at 3.39–3.44 Å |
| Rb3 | 1 | 6 Br at 3.32–3.44 Å |
| Rb4 | 1 | 6 Br at 3.41–3.42 Å |
| Rb5 | 1 | 6 Br at 3.32–3.44 Å |
| Rb6 | 1 | 4 Br at 3.37–3.50 Å; 2 Se at 3.41–3.45 Å; 1 Se at 3.97 Å |
| Rb7 | 1 | 6 Br at 3.39–3.43 Å |
| Rb8 | 1 | 6 Br at 3.41–3.44 Å |
| Rb9 | 1 | 6 Br at 3.39–3.47 Å |
| Rb10 | 1 | 6 Br at 3.41–3.42 Å |
| Rb11 | 1 | 4 Br at 3.37–3.50 Å; 2 Se at 3.41–3.45 Å; 1 Se at 3.98 Å |
| Rb12 | 1 | 6 Br at 3.40–3.47 Å |

The main run is in r²SCAN, on a 5×4×1 mesh of k-points. Its settings, its last cycles and its gradients are:

```
ENCUT = 600
LASPH = True
EDIFF = 1.08e-05
ISMEAR = 0
SIGMA = 0.03
METAGGA = R2SCAN
LEFG = True

       N       E                     dE             d eps       ncg     rms          rms(c)
DAV:   4    -0.546043890682E+03    0.32972E-04   -0.60229E-05  4464   0.497E-02    0.376E-02
DAV:   5    -0.546043873057E+03    0.17625E-04   -0.63037E-05  4528   0.761E-02    0.109E-02
DAV:   6    -0.546043875805E+03   -0.27488E-05   -0.22301E-05  3688   0.123E-02
   1 F= -.54604388E+03 E0= -.54604388E+03  d E =-.777201E-29

Electric field gradients (V/A^2)
---------------------------------------------------------------------
 ion       V_xx      V_yy      V_zz      V_xy      V_xz      V_yz
---------------------------------------------------------------------
   1      15.155     1.280   -16.435    31.664     3.465     2.042
   2      12.822   -28.771    15.949    31.899     5.199    -2.302
   3       3.502    18.576   -22.078    11.946    35.382     9.414
   4      15.155     1.166   -16.321   -31.763     3.677    -2.155
   5      12.978   -28.845    15.867   -31.869     5.242     2.368
   6      -0.091    21.197   -21.105    12.554   -36.541   -12.042
   7       3.482    18.706   -22.188   -12.003    35.454    -9.512
   8       0.075    21.089   -21.165   -12.573   -36.483    12.208
   9     -30.109    29.493     0.616   -52.049    34.488    25.795
  10     -30.022    30.074    -0.052    51.899    34.181   -25.341
  11     -36.303    19.145    17.159   -52.424    -6.469   -40.081
  12     -36.282    19.157    17.125    51.726    -6.780    39.900
  13      -3.060     1.785     1.275    -0.044    -2.867     0.328
  14      -2.948     0.819     2.129    -0.004    -0.904     0.094
  15     -85.623   -55.476   141.099    15.454   -41.458    19.306
  16      -3.012     1.913     1.099     0.036    -2.585    -0.314
  17      -3.166     0.251     2.915    -0.005     0.095    -0.030
  18     -85.021   -55.394   140.415   -15.253   -43.245   -19.544
  19      -3.335    -0.568     3.902     0.004     1.275     0.186
  20      -3.146     0.232     2.914    -0.003     0.052     0.028
  21      -2.259    -4.582     6.841     0.418     4.902    -0.507
  22      -3.325    -0.487     3.813    -0.010     1.438    -0.193
  23      -2.927     0.897     2.030    -0.001    -0.835    -0.108
  24      -2.281    -4.744     7.025    -0.417     4.615     0.525
  25       3.414     0.160    -3.574     0.005     1.385     0.119
  26       2.380     0.898    -3.278     0.005    -3.138    -0.201
  27       3.548     4.625    -8.173    -0.446    -9.037     0.336
  28       2.954     0.406    -3.360     0.005    -0.606    -0.029
  29       3.823     4.339    -8.162     0.449    -9.656    -0.339
  30      24.287   -13.056   -11.231     7.159     8.317     2.915
  31       2.223     1.044    -3.267     0.005    -2.897     0.210
  32       3.474     0.096    -3.570     0.003     1.263    -0.105
  33       3.982     0.232    -4.215    -0.011     5.734     0.309
  34       2.925     0.429    -3.354     0.003    -0.641     0.033
  35      24.164   -12.764   -11.400    -7.330     8.714    -2.736
  36       4.137     0.043    -4.181     0.017     5.428    -0.321
```

For an error bar it is repeated in LAK, on a 5×4×1 mesh of k-points. Its settings, its last cycles and its gradients are:

```
ENCUT = 600
LASPH = True
EDIFF = 1.08e-05
ISMEAR = 0
SIGMA = 0.03
METAGGA = LAK
LEFG = True

       N       E                     dE             d eps       ncg     rms          rms(c)
DAV:  26     0.521616005656E+03    0.66329E-03   -0.43080E-03  5760   0.236E-01    0.184E-01
DAV:  27     0.521615887247E+03   -0.11841E-03   -0.97192E-04  5060   0.683E-02    0.180E-01
DAV:  28     0.521615883347E+03   -0.38995E-05   -0.36350E-05  4144   0.127E-02
   1 F= 0.52161588E+03 E0= 0.52161588E+03  d E =-.111239E-59

Electric field gradients (V/A^2)
---------------------------------------------------------------------
 ion       V_xx      V_yy      V_zz      V_xy      V_xz      V_yz
---------------------------------------------------------------------
   1      18.128    -1.203   -16.925    38.320     3.367     2.439
   2      14.433   -35.641    21.208    39.898     5.833    -3.491
   3       5.438    24.154   -29.592    13.669    43.024    10.405
   4      18.453    -1.291   -17.162   -38.235     3.630    -2.620
   5      14.427   -35.957    21.530   -39.954     5.806     3.562
   6       1.630    26.755   -28.384    13.944   -45.309   -12.659
   7       5.217    24.260   -29.477   -13.747    43.191   -10.464
   8       1.570    26.575   -28.145   -13.978   -45.367    12.857
   9     -30.213    28.160     2.053   -52.954    33.382    28.888
  10     -30.023    28.790     1.233    52.756    32.974   -28.507
  11     -39.046    18.952    20.094   -53.156    -5.570   -43.722
  12     -39.091    18.986    20.105    52.507    -5.819    43.567
  13      -3.184     2.178     1.005    -0.042    -3.334     0.318
  14      -3.177     0.130     3.047    -0.011    -1.062     0.103
  15     -75.841   -50.035   125.876    16.505   -40.381    17.923
  16      -3.169     2.339     0.830     0.033    -3.004    -0.308
  17      -3.413    -0.777     4.190    -0.008     0.127    -0.027
  18     -75.166   -49.908   125.074   -16.307   -42.064   -18.160
  19      -3.382    -1.004     4.386     0.017     1.537     0.203
  20      -3.410    -0.762     4.172    -0.009     0.071     0.036
  21      -2.459    -4.411     6.871     0.535     5.827    -0.239
  22      -3.367    -0.928     4.295    -0.029     1.724    -0.208
  23      -3.159     0.205     2.954     0.006    -0.969    -0.113
  24      -2.507    -4.590     7.097    -0.534     5.511     0.244
  25       3.967    -0.591    -3.377     0.009     1.592     0.123
  26       2.660     0.696    -3.356     0.008    -3.656    -0.205
  27       2.758     6.127    -8.885    -0.493   -10.511     0.374
  28       3.592    -0.454    -3.138     0.008    -0.682    -0.028
  29       3.065     5.808    -8.873     0.496   -11.228    -0.375
  30      25.133   -12.164   -12.968     8.571    10.104     4.054
  31       2.487     0.873    -3.360     0.001    -3.363     0.214
  32       4.021    -0.664    -3.357     0.001     1.451    -0.109
  33       4.216     0.003    -4.218    -0.004     6.632     0.324
  34       3.551    -0.424    -3.127     0.002    -0.733     0.032
  35      24.986   -11.830   -13.156    -8.777    10.573    -3.826
  36       4.394    -0.214    -4.181     0.010     6.249    -0.336
```

At Br6, atom 18 of the table, the tensor's principal values are -48.95, -100.80 and 149.75 V/Å². As 1 V/Å² is 10²⁰ V/m², Vzz = 14.975×10²¹ V/m², and η = |-4.895 − (-10.080)|/14.975 = 0.35. Its coupling is C_Q = eQVzz/h = 0.02418 × (308.7) × (14.975) = 111.780 MHz.

| Site | Atoms | Vzz (10²¹ V/m²) | η |
| --- | --- | --- | --- |
| Cu1 | 1 | +4.091 ± 0.734 | 0.19 ± 0.10 |
| Cu2 | 1 | -4.638 ± 1.176 | 0.33 ± 0.05 |
| Cu3 | 1 | -4.692 ± 1.162 | 0.68 ± 0.07 |
| Cu4 | 1 | +4.099 ± 0.738 | 0.19 ± 0.09 |
| Cu5 | 1 | -4.639 ± 1.205 | 0.34 ± 0.06 |
| Cu6 | 1 | -4.868 ± 1.247 | 0.72 ± 0.10 |
| Cu7 | 1 | -4.707 ± 1.161 | 0.68 ± 0.07 |
| Cu8 | 1 | -4.862 ± 1.247 | 0.73 ± 0.10 |
| Se1 | 1 | -8.238 ± 0.125 | 0.46 ± 0.01 |
| Se2 | 1 | -8.184 ± 0.112 | 0.48 ± <0.01 |
| Se3 | 1 | -7.593 ± 0.288 | 0.86 ± 0.04 |
| Se4 | 1 | -7.539 ± 0.293 | 0.85 ± 0.04 |
| Br1 | 1 | -0.449 ± 0.054 | 0.25 ± 0.07 |
| Br2 | 1 | -0.310 ± 0.025 | 0.48 ± 0.45 |
| Br3 | 1 | +14.975 ± 1.494 | 0.35 ± 0.03 |
| Br4 | 1 | -0.426 ± 0.052 | 0.17 ± 0.05 |
| Br5 | 1 | -0.317 ± 0.102 | 0.84 ± 0.21 |
| Br6 | 1 | +14.975 ± 1.504 | 0.35 ± 0.03 |
| Br7 | 1 | +0.413 ± 0.056 | 0.72 ± 0.15 |
| Br8 | 1 | -0.315 ± 0.103 | 0.85 ± 0.22 |
| Br9 | 1 | +0.899 ± 0.068 | 0.13 ± 0.02 |
| Br10 | 1 | +0.410 ± 0.057 | 0.76 ± 0.16 |
| Br11 | 1 | -0.306 ± 0.024 | 0.42 ± 0.46 |
| Br12 | 1 | +0.893 ± 0.067 | 0.15 ± 0.02 |
| Rb1 | 1 | -0.384 ± 0.046 | 0.92 ± 0.19 |
| Rb2 | 1 | -0.468 ± 0.041 | 0.61 ± 0.11 |
| Rb3 | 1 | -1.308 ± 0.200 | 0.30 ± 0.10 |
| Rb4 | 1 | -0.342 ± 0.024 | 0.76 ± 0.01 |
| Rb5 | 1 | -1.353 ± 0.209 | 0.37 ± 0.10 |
| Rb6 | 1 | +2.757 ± 0.214 | 0.11 ± 0.02 |
| Rb7 | 1 | -0.452 ± 0.038 | 0.54 ± 0.11 |
| Rb8 | 1 | -0.379 ± 0.050 | 0.95 ± 0.26 |
| Rb9 | 1 | -0.718 ± 0.070 | 0.93 ± 0.06 |
| Rb10 | 1 | -0.342 ± 0.021 | 0.75 ± 0.02 |
| Rb11 | 1 | +2.767 ± 0.219 | 0.08 ± 0.04 |
| Rb12 | 1 | -0.687 ± 0.081 | 0.98 ± 0.04 |

| Site | Nucleus | C_Q (MHz) | Lines with no applied or hyperfine field (MHz) |
| --- | --- | --- | --- |
| Cu1 | ⁶³Cu | -21.76 ± 3.90 | 10.94 |
| Cu2 | ⁶³Cu | +24.67 ± 6.26 | 12.56 |
| Cu3 | ⁶³Cu | +24.96 ± 6.18 | 13.41 |
| Cu4 | ⁶³Cu | -21.81 ± 3.93 | 10.97 |
| Cu5 | ⁶³Cu | +24.68 ± 6.41 | 12.57 |
| Cu6 | ⁶³Cu | +25.90 ± 6.64 | 14.02 |
| Cu7 | ⁶³Cu | +25.04 ± 6.18 | 13.45 |
| Cu8 | ⁶³Cu | +25.86 ± 6.63 | 14.02 |
| Br1 | ⁷⁹Br | -3.35 ± 0.40 | 1.69 |
| Br2 | ⁷⁹Br | -2.32 ± 0.19 | 1.20 |
| Br3 | ⁷⁹Br | +111.8 ± 11.2 | 57.0 |
| Br4 | ⁷⁹Br | -3.18 ± 0.39 | 1.60 |
| Br5 | ⁷⁹Br | -2.36 ± 0.76 | 1.31 |
| Br6 | ⁷⁹Br | +111.8 ± 11.2 | 57.0 |
| Br7 | ⁷⁹Br | +3.08 ± 0.42 | 1.67 |
| Br8 | ⁷⁹Br | -2.35 ± 0.77 | 1.31 |
| Br9 | ⁷⁹Br | +6.71 ± 0.51 | 3.36 |
| Br10 | ⁷⁹Br | +3.06 ± 0.43 | 1.67 |
| Br11 | ⁷⁹Br | -2.29 ± 0.18 | 1.18 |
| Br12 | ⁷⁹Br | +6.67 ± 0.50 | 3.35 |
| Rb1 | ⁸⁷Rb | -1.24 ± 0.15 | 0.70 |
| Rb2 | ⁸⁷Rb | -1.51 ± 0.13 | 0.80 |
| Rb3 | ⁸⁷Rb | -4.22 ± 0.64 | 2.14 |
| Rb4 | ⁸⁷Rb | -1.10 ± 0.08 | 0.60 |
| Rb5 | ⁸⁷Rb | -4.37 ± 0.67 | 2.23 |
| Rb6 | ⁸⁷Rb | +8.90 ± 0.69 | 4.46 |
| Rb7 | ⁸⁷Rb | -1.46 ± 0.12 | 0.76 |
| Rb8 | ⁸⁷Rb | -1.22 ± 0.16 | 0.70 |
| Rb9 | ⁸⁷Rb | -2.32 ± 0.22 | 1.32 |
| Rb10 | ⁸⁷Rb | -1.10 ± 0.07 | 0.60 |
| Rb11 | ⁸⁷Rb | +8.93 ± 0.71 | 4.47 |
| Rb12 | ⁸⁷Rb | -2.22 ± 0.26 | 1.28 |

## RbBr, a competing phase

Within 0.02 Å its space group is Fm-3m, and its cell of 2 atoms has these vectors in Å, which fix x, y and z: a₁ = (0.0000, 3.4278, 3.4278); a₂ = (3.4278, 0.0000, 3.4278); a₃ = (3.4278, 3.4278, 0.0000). Each atom's number in VASP's tables for this cell (a supercell has its own), its site and its fractional coordinates are:

```
  1 Br1   0.50000 0.50000 0.50000
  2 Rb1   0.00000 0.00000 0.00000
```

| Site | Atoms in the cell | Neighbours (within 1.2 times either atom's nearest, as they are or scaled by covalent radii, with no atom but hydrogen between; a cation among anions lists only those) |
| --- | --- | --- |
| Br1 | 1 | 6 Rb at 3.43 Å |
| Rb1 | 1 | 6 Br at 3.43 Å |

The main run is in r²SCAN, on a 6×6×6 mesh of k-points. Its settings, its last cycles and its gradients are:

```
ENCUT = 600
LASPH = True
EDIFF = 4e-07
ISMEAR = 0
SIGMA = 0.03
METAGGA = R2SCAN
LEFG = True

       N       E                     dE             d eps       ncg     rms          rms(c)
DAV:   7    -0.333997253176E+02   -0.22652E-05   -0.15224E-06   672   0.895E-03    0.229E-03
DAV:   8    -0.333997260993E+02   -0.78168E-06   -0.31331E-07   848   0.425E-03    0.250E-03
DAV:   9    -0.333997262649E+02   -0.16566E-06   -0.17399E-08   432   0.102E-03
   1 F= -.33399726E+02 E0= -.33399726E+02  d E =-.173533E-19

Electric field gradients (V/A^2)
---------------------------------------------------------------------
 ion       V_xx      V_yy      V_zz      V_xy      V_xz      V_yz
---------------------------------------------------------------------
   1       0.000     0.000    -0.000    -0.000    -0.000    -0.000
   2       0.000     0.000    -0.000     0.000     0.000     0.000
```

For an error bar it is repeated in LAK, on a 6×6×6 mesh of k-points. Its settings, its last cycles and its gradients are:

```
ENCUT = 600
LASPH = True
EDIFF = 4e-07
ISMEAR = 0
SIGMA = 0.03
METAGGA = LAK
LEFG = True

       N       E                     dE             d eps       ncg     rms          rms(c)
DAV:  11     0.310069684335E+02    0.11368E-05   -0.12717E-05   752   0.237E-02    0.108E-02
DAV:  12     0.310069673747E+02   -0.10587E-05   -0.31803E-07   672   0.633E-03    0.222E-03
DAV:  13     0.310069670899E+02   -0.28488E-06   -0.19880E-08   384   0.137E-03
   1 F= 0.31006967E+02 E0= 0.31006967E+02  d E =-.130605E-32

Electric field gradients (V/A^2)
---------------------------------------------------------------------
 ion       V_xx      V_yy      V_zz      V_xy      V_xz      V_yz
---------------------------------------------------------------------
   1       0.000     0.000    -0.000    -0.000    -0.000    -0.000
   2       0.000     0.000    -0.000     0.000     0.000     0.000
```

Every gradient is under 0.005×10²¹ V/m², which is the numerical noise.

| Site | Atoms | Vzz (10²¹ V/m²) | η |
| --- | --- | --- | --- |
| Br1 | 1 | +0.000 ± <0.001 | none |
| Rb1 | 1 | +0.000 ± <0.001 | none |

## Cu3Se2, a competing phase

Within 0.02 Å its space group is P-421m, and its cell of 10 atoms has these vectors in Å, which fix x, y and z: a₁ = (0.0000, 0.0000, 4.3020); a₂ = (6.3014, 0.0000, 0.0000); a₃ = (0.0000, 6.3014, 0.0000). Each atom's number in VASP's tables for this cell (a supercell has its own), its site and its fractional coordinates are:

```
  1 Cu1   0.50000 0.50000 0.50000
  2 Cu1   0.50000 0.00000 0.00000
  3 Cu2   0.26184 0.35482 0.14518
  4 Cu2   0.73816 0.14518 0.64518
  5 Cu2   0.73816 0.85483 0.35482
  6 Cu2   0.26184 0.64518 0.85483
  7 Se1   0.76615 0.23052 0.26948
  8 Se1   0.23385 0.26948 0.76948
  9 Se1   0.23385 0.73052 0.23052
 10 Se1   0.76615 0.76948 0.73052
```

| Site | Atoms in the cell | Neighbours (within 1.2 times either atom's nearest, as they are or scaled by covalent radii, with no atom but hydrogen between; a cation among anions lists only those) |
| --- | --- | --- |
| Cu1 | 2 | 4 Se at 2.51 Å |
| Cu2 | 4 | 4 Se at 2.40–2.44 Å |
| Se1 | 4 | 6 Cu at 2.40–2.51 Å |

The main run is in r²SCAN, on a 10×7×7 mesh of k-points. Its settings, its last cycles and its gradients are:

```
ENCUT = 600
LASPH = True
EDIFF = 2e-06
ISMEAR = 0
SIGMA = 0.1
METAGGA = R2SCAN
LEFG = True

       N       E                     dE             d eps       ncg     rms          rms(c)
DAV:   9    -0.124263860099E+03    0.28017E-04   -0.27246E-05 11336   0.110E-01    0.242E-02
DAV:  10    -0.124263856054E+03    0.40444E-05   -0.23192E-05  9696   0.442E-02    0.575E-03
DAV:  11    -0.124263857369E+03   -0.13149E-05   -0.55028E-06  6968   0.440E-02
   1 F= -.12426386E+03 E0= -.12423587E+03  d E =-.559652E-01

Electric field gradients (V/A^2)
---------------------------------------------------------------------
 ion       V_xx      V_yy      V_zz      V_xy      V_xz      V_yz
---------------------------------------------------------------------
   1     -10.585   -10.585    21.170     0.000     0.000    -0.000
   2     -10.585   -10.585    21.170     0.000     0.000    -0.000
   3      10.606    10.606   -21.212    12.963    -3.833     3.833
   4      10.606    10.606   -21.212   -12.963    -3.833    -3.833
   5      10.606    10.606   -21.212   -12.963     3.833     3.833
   6      10.606    10.606   -21.212    12.963     3.833    -3.833
   7      10.681    10.681   -21.361    44.598   -13.031    13.031
   8      10.681    10.681   -21.361   -44.598   -13.031   -13.031
   9      10.681    10.681   -21.361   -44.598    13.031    13.031
  10      10.681    10.681   -21.361    44.598    13.031   -13.031
```

For an error bar it is repeated in LAK, on a 10×7×7 mesh of k-points. Its settings, its last cycles and its gradients are:

```
ENCUT = 600
LASPH = True
EDIFF = 2e-06
ISMEAR = 0
SIGMA = 0.1
METAGGA = LAK
LEFG = True

       N       E                     dE             d eps       ncg     rms          rms(c)
DAV:  14     0.126528077638E+03    0.58407E-05   -0.18207E-06  5072   0.935E-03    0.638E-03
DAV:  15     0.126528080329E+03    0.26910E-05   -0.42036E-07  4920   0.435E-03    0.508E-03
DAV:  16     0.126528080024E+03   -0.30478E-06   -0.88792E-08  4888   0.179E-03
   1 F= 0.12652808E+03 E0= 0.12655679E+03  d E =-.574108E-01

Electric field gradients (V/A^2)
---------------------------------------------------------------------
 ion       V_xx      V_yy      V_zz      V_xy      V_xz      V_yz
---------------------------------------------------------------------
   1     -12.047   -12.047    24.094    -0.000    -0.000    -0.000
   2     -12.047   -12.047    24.094     0.000     0.000    -0.000
   3      11.858    11.858   -23.716    13.281    -4.070     4.070
   4      11.858    11.858   -23.716   -13.281    -4.070    -4.070
   5      11.858    11.858   -23.716   -13.281     4.070     4.070
   6      11.858    11.858   -23.716    13.281     4.070    -4.070
   7      12.092    12.092   -24.184    44.151   -13.614    13.614
   8      12.092    12.092   -24.184   -44.151   -13.614   -13.614
   9      12.092    12.092   -24.184   -44.151    13.614    13.614
  10      12.092    12.092   -24.184    44.151    13.614   -13.614
```

At Cu2, atom 3 of the table, the tensor's principal values are -0.91, -22.66 and 23.57 V/Å². As 1 V/Å² is 10²⁰ V/m², Vzz = 2.357×10²¹ V/m², and η = |-0.091 − (-2.266)|/2.357 = 0.92. Its coupling is C_Q = eQVzz/h = 0.02418 × (-220) × (2.357) = -12.538 MHz.

| Site | Atoms | Vzz (10²¹ V/m²) | η |
| --- | --- | --- | --- |
| Cu1 | 2 | +2.117 ± 0.292 | 0.00 ± <0.01 |
| Cu2 | 4 | +2.357 ± 0.157 | 0.92 ± 0.08 |
| Se1 | 4 | +5.528 ± 0.096 | 0.70 ± 0.01 |

| Site | Nucleus | C_Q (MHz) | Lines with no applied or hyperfine field (MHz) |
| --- | --- | --- | --- |
| Cu1 | ⁶³Cu | -11.26 ± 1.56 | 5.63 |
| Cu2 | ⁶³Cu | -12.54 ± 0.84 | 7.10 |

## Cu, a competing phase

Within 0.02 Å its space group is Fm-3m, and its cell of 1 atom has these vectors in Å, which fix x, y and z: a₁ = (0.0000, 1.7804, 1.7804); a₂ = (1.7804, 0.0000, 1.7804); a₃ = (1.7804, 1.7804, 0.0000). Each atom's number in VASP's tables for this cell (a supercell has its own), its site and its fractional coordinates are:

```
  1 Cu1   0.00000 0.00000 0.00000
```

| Site | Atoms in the cell | Neighbours (within 1.2 times either atom's nearest, as they are or scaled by covalent radii, with no atom but hydrogen between; a cation among anions lists only those) |
| --- | --- | --- |
| Cu1 | 1 | 12 Cu at 2.52 Å |

The main run is in r²SCAN, on a 20×20×20 mesh of k-points. Its settings, its last cycles and its gradients are:

```
ENCUT = 600
LASPH = True
EDIFF = 2e-07
ISMEAR = 0
SIGMA = 0.1
METAGGA = R2SCAN
LEFG = True

       N       E                     dE             d eps       ncg     rms          rms(c)
DAV:   6    -0.108460432135E+02   -0.80992E-05   -0.35727E-06  9760   0.227E-02    0.118E-02
DAV:   7    -0.108460443347E+02   -0.11212E-05   -0.25462E-06 10024   0.340E-02    0.178E-03
DAV:   8    -0.108460441887E+02    0.14603E-06   -0.21417E-07  7240   0.538E-03
   1 F= -.10846044E+02 E0= -.10845442E+02  d E =-.120496E-02

Electric field gradients (V/A^2)
---------------------------------------------------------------------
 ion       V_xx      V_yy      V_zz      V_xy      V_xz      V_yz
---------------------------------------------------------------------
   1      -0.000    -0.000     0.000    -0.007    -0.007    -0.007
```

For an error bar it is repeated in LAK, on a 20×20×20 mesh of k-points. Its settings, its last cycles and its gradients are:

```
ENCUT = 600
LASPH = True
EDIFF = 2e-07
ISMEAR = 0
SIGMA = 0.1
METAGGA = LAK
LEFG = True

       N       E                     dE             d eps       ncg     rms          rms(c)
DAV:  10     0.114509785321E+02    0.37384E-06   -0.28216E-08  4696   0.206E-03    0.610E-04
DAV:  11     0.114509774742E+02   -0.10579E-05   -0.20226E-08  4168   0.248E-03    0.149E-04
DAV:  12     0.114509774218E+02   -0.52449E-07   -0.16398E-09  4168   0.805E-04
   1 F= 0.11450977E+02 E0= 0.11451559E+02  d E =-.116253E-02

Electric field gradients (V/A^2)
---------------------------------------------------------------------
 ion       V_xx      V_yy      V_zz      V_xy      V_xz      V_yz
---------------------------------------------------------------------
   1       0.000     0.000    -0.000    -0.007    -0.007    -0.007
```

Every gradient is under 0.005×10²¹ V/m², which is the numerical noise.

| Site | Atoms | Vzz (10²¹ V/m²) | η |
| --- | --- | --- | --- |
| Cu1 | 1 | -0.001 ± <0.001 | none |

## Pictures

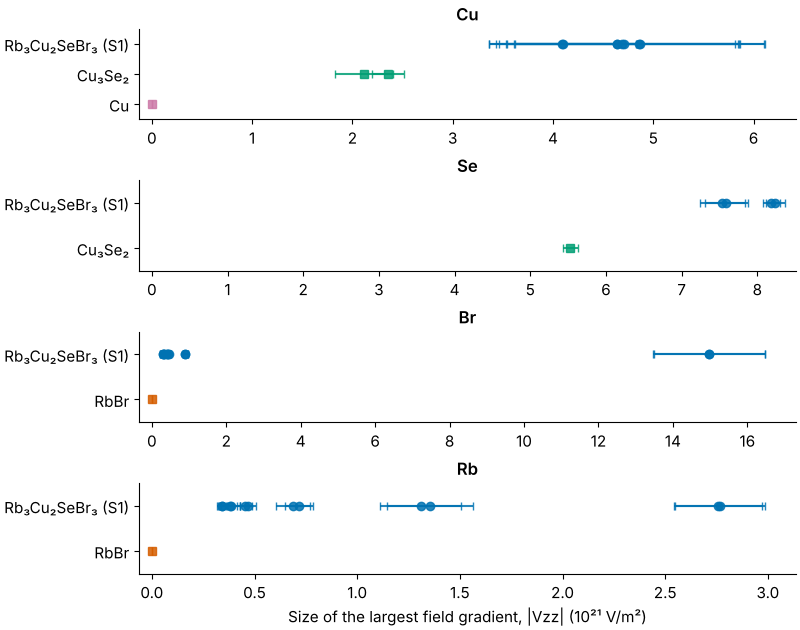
The size of the largest principal field gradient, |Vzz|, at each site of Rb3Cu2SeBr3 (S1), as circles, and of its competing phases, as squares, in VASP's r²SCAN. A bar is the change to LAK. Each element has its own scale.

## Wall times

Each is the whole time from the start to the converged result. Like runs can differ several times over from one machine to another.

```
VASP, r²SCAN, field gradients, Rb3Cu2SeBr3 (S1), 36 atoms, 600 eV, 5×4×1 k-points: 105.0 min on 16 virtual CPU cores (AMD EPYC)
VASP, LAK, field gradients, Rb3Cu2SeBr3 (S1), 36 atoms, 600 eV, 5×4×1 k-points: 123.4 min on 16 virtual CPU cores (AMD EPYC)
VASP, r²SCAN, field gradients, RbBr, 2 atoms, 600 eV, 6×6×6 k-points: 0.25 min on 16 virtual CPU cores (AMD EPYC)
VASP, LAK, field gradients, RbBr, 2 atoms, 600 eV, 6×6×6 k-points: 0.25 min on 16 virtual CPU cores (AMD EPYC)
VASP, r²SCAN, field gradients, Cu3Se2, 10 atoms, 600 eV, 10×7×7 k-points: 1.5 min on 16 virtual CPU cores (AMD EPYC)
VASP, LAK, field gradients, Cu3Se2, 10 atoms, 600 eV, 10×7×7 k-points: 3.3 min on 16 virtual CPU cores (AMD EPYC)
VASP, r²SCAN, field gradients, Cu, 1 atoms, 600 eV, 20×20×20 k-points: 0.23 min on 16 virtual CPU cores (Intel(R) Xeon(R) Processor @ 2.80GHz)
VASP, LAK, field gradients, Cu, 1 atoms, 600 eV, 20×20×20 k-points: 0.35 min on 16 virtual CPU cores (AMD EPYC)
```

Further known sources of error: the PAW files or their frozen cores.
